# Compression and biaxial strain: Hf8GaMo4, polymorph F3

Hf8GaMo4 is treated as an alloy, with no charges.

## Compression and biaxial strain of Hf8GaMo4, polymorph F3

The elastic constants hold for small strains. These calculations go further, to see how the crystal stiffens under pressure, which of its bonds give way, and what it would cost to hold it to a substrate.

The values are for this polymorph's structure F3-1.

### The set-up

The settings and the unstrained structure are those of the elastic constants: VASP with plane waves up to 600 eV and r²SCAN+rVV10, in a cell of 52 atoms with a 5×4×4 k-mesh. In this calculation the cell at rest has no gap, so every cell's levels are filled by linear tetrahedra, whether or not its distortion opens one. There is no spin polarisation or spin–orbit coupling. Normal stresses first have the finite basis's offset taken off, which the strained cells put at 0.331 GPa, with tension positive, times the unstrained volume over the cell's own. The unstrained cell keeps a stress of -0.042 -0.032 -0.001 0.020 -0.007 0.001 GPa, with tension positive and in the order xx, yy, zz, yz, xz, xy. All pressures, stresses and energies here are counted from the unstrained cell's. A relaxation starts from a guess in the open learned potential PET-OMat, as far as that stays near the start, and DFT takes it to forces under 10 meV/Å, or 20 after eight points. One that doesn't get there may end by repeating its best geometry. For each point the listings have VASP's last cycle, its energy in eV and its stress, and then the largest force. The stress is in kbar, in the order xx, yy, zz, xy, yz, zx, and is positive in compression, so a tenth of the mean of the first three is a pressure in GPa. The unstrained cell's last point was:

```
DAV:  14    -0.199735668441E+04   -0.42201E-07   -0.97989E-08 18270   0.766E-04
   1 F= -.19973567E+04 E0= -.19973567E+04  d E =0.000000E+00
  in kB      -2.88969    -2.98595    -3.30054    -0.01035    -0.19587     0.06691
```

### Under pressure

At each pressure the cell and the atoms relax to the least enthalpy, E + PV. The cell keeps its atoms and whatever symmetry it has, so a transition that needs a larger or less symmetric one would not show. Space groups are those found within 0.01 Å.

At a target of 1.00 GPa the points were:

```
point 1
DAV:  23    -0.199733528711E+04    0.16015E-05   -0.11991E-05 27195   0.104E-02
   1 F= -.19973353E+04 E0= -.19973353E+04  d E =0.000000E+00
  in kB       6.86605     6.53569     6.99293    -0.23530    -0.16305     0.18631
  largest force 14.5 meV/Å
point 2
DAV:  11    -0.199733486499E+04    0.26787E-06   -0.48689E-06 23505   0.105E-02
   1 F= -.19973349E+04 E0= -.19973349E+04  d E =0.000000E+00
  in kB       7.14953     7.05344     6.53919    -0.00311    -0.22436    -0.01148
  largest force 10.2 meV/Å
point 3
DAV:  11    -0.199733404006E+04    0.17357E-05   -0.57119E-06 25680   0.930E-03
   1 F= -.19973340E+04 E0= -.19973340E+04  d E =0.000000E+00
  in kB       7.21962     7.29838     6.48213     0.11583    -0.17713    -0.02789
  largest force 17.4 meV/Å
point 4
DAV:  11    -0.199733487392E+04    0.16445E-05   -0.70424E-06 23250   0.932E-03
   1 F= -.19973349E+04 E0= -.19973349E+04  d E =0.000000E+00
  in kB       7.07519     7.00499     6.75989    -0.03979    -0.21800     0.10543
  largest force 6.5 meV/Å
```

The last point's cell, positions and forces are:

```
  volume of cell :      993.41
      direct lattice vectors                 reciprocal lattice vectors
    -0.009336492  9.152258679 -0.004525892     0.000039178  0.109262813  0.000257261
    -2.410067441 -0.023272489 10.251211363     0.000110745  0.000048365  0.097575593
    10.591132196 -0.003769323 -0.012018744     0.094443847  0.000107325  0.022204063

 POSITION                                       TOTAL-FORCE (eV/Angst)
 -----------------------------------------------------------------------------------
      4.08683      1.00956      5.11139        -0.001286      0.001342     -0.000637
      6.72925      5.58474      5.10658        -0.000140      0.001509      0.000560
      9.38240      1.00768      5.10538        -0.001286      0.001342     -0.000637
      1.43369      5.58662      5.11259        -0.000140      0.001509      0.000560
     -1.09690      0.76966     10.23924         0.000997      0.001084     -0.000863
      2.88022      3.07459     10.23781         0.001622      0.000280     -0.000928
      1.56532      0.76781     10.24278         0.001108      0.000680      0.003045
      1.44119      1.15672      5.13751         0.001441     -0.002445      0.002954
      1.54633      5.34492     10.23448        -0.000043      0.001050     -0.004575
      5.52349      7.64971     10.23223        -0.001051      0.000890      0.000770
      4.20852      5.34301     10.23806        -0.000103      0.000616     -0.001574
      4.08355      5.73193      5.13444         0.002143     -0.003058      0.001291
      4.19867      0.76778     10.23323         0.000997      0.001084     -0.000863
      8.17579      3.07271     10.23180         0.001622      0.000280     -0.000928
      6.86089      0.76593     10.23677         0.001108      0.000680      0.003045
      6.73676      1.15484      5.13151         0.001441     -0.002445      0.002954
      6.84190      5.34303     10.22847        -0.000043      0.001050     -0.004575
      0.22792      7.65159     10.23824        -0.001051      0.000890      0.000770
     -1.08704      5.34490     10.24407        -0.000103      0.000616     -0.001574
     -1.21201      5.73382      5.14045         0.002143     -0.003058      0.001291
      2.66868      0.03089      2.67838        -0.001729      0.002335      0.000953
      5.30563      1.57910      2.63841         0.002351      0.001181      0.003142
      0.20381      0.00055      7.54991         0.000215     -0.002945      0.001472
      0.23612      3.03408      8.74866         0.000723     -0.001039     -0.000577
      2.80109      3.35947      4.29702        -0.004522     -0.004512     -0.001129
      2.64165      3.06359      1.47323        -0.000033     -0.000254     -0.001869
      2.87331      1.55419      7.60155         0.000680      0.001610      0.002086
      5.34606      3.37114      5.91309        -0.002690      0.003226     -0.001833
      5.31199      4.60619      2.67375        -0.000837     -0.000904     -0.001703
      7.94916      6.15446      2.63391        -0.000296      0.001932     -0.000308
      2.84709      4.57549      7.54529         0.001206      0.001683     -0.002413
      2.87954      7.60916      8.74254         0.000421     -0.000214      0.002035
      5.44281      7.93338      4.29092        -0.000747      0.000276      0.000210
      5.28502      7.63883      1.46720         0.000396     -0.000820      0.001039
      5.51678      6.12932      7.59707        -0.001534      0.000340     -0.001542
      7.98782      7.94763      5.90701         0.001708     -0.003840      0.000393
      7.96425      0.02900      2.67237        -0.001729      0.002335      0.000953
      0.01006      1.58098      2.64442         0.002351      0.001181      0.003142
      5.49937     -0.00134      7.54390         0.000215     -0.002945      0.001472
      5.53169      3.03220      8.74265         0.000723     -0.001039     -0.000577
      8.09665      3.35758      4.29101        -0.004522     -0.004512     -0.001129
      7.93722      3.06171      1.46722        -0.000033     -0.000254     -0.001869
      8.16888      1.55230      7.59554         0.000680      0.001610      0.002086
      0.05050      3.37302      5.91910        -0.002690      0.003226     -0.001833
      0.01643      4.60807      2.67976        -0.000837     -0.000904     -0.001703
      2.65359      6.15635      2.63992        -0.000296      0.001932     -0.000308
      8.14265      4.57360      7.53928         0.001206      0.001683     -0.002413
      8.17511      7.60727      8.73653         0.000421     -0.000214      0.002035
      0.14724      7.93526      4.29693        -0.000747      0.000276      0.000210
     -0.01055      7.64071      1.47321         0.000396     -0.000820      0.001039
      0.22121      6.13120      7.60308        -0.001534      0.000340     -0.001542
      2.69225      7.94952      5.91302         0.001708     -0.003840      0.000393
 -----------------------------------------------------------------------------------
    total drift:                                0.019889      0.000608      0.001664
```

At a target of 3.00 GPa the points were:

```
point 1
DAV:  21    -0.199717697390E+04    0.24812E-05   -0.17261E-05 34245   0.139E-02
   1 F= -.19971770E+04 E0= -.19971770E+04  d E =0.000000E+00
  in kB      26.64063    25.90817    27.82397     0.00595    -0.07669     0.24690
  largest force 28.5 meV/Å
point 2
DAV:  10    -0.199717690241E+04   -0.15162E-05   -0.21791E-05 35055   0.143E-02
   1 F= -.19971769E+04 E0= -.19971769E+04  d E =0.000000E+00
  in kB      27.23248    27.09503    25.97040    -0.01921    -0.27120    -0.11430
  largest force 25.1 meV/Å
point 3
DAV:  12    -0.199717514740E+04   -0.31972E-06   -0.13008E-05 29520   0.998E-03
   1 F= -.19971751E+04 E0= -.19971751E+04  d E =0.000000E+00
  in kB      27.17548    27.24391    25.79837    -0.03752    -0.19717    -0.10625
  largest force 32.0 meV/Å
point 4
DAV:  13    -0.199717133805E+04    0.28319E-06   -0.16165E-05 29670   0.119E-02
   1 F= -.19971713E+04 E0= -.19971713E+04  d E =0.000000E+00
  in kB      26.76463    26.74408    27.05807    -0.20844     0.02385     0.15481
  largest force 63.4 meV/Å
point 5
DAV:  12    -0.199717515366E+04    0.80274E-06   -0.13258E-05 30255   0.134E-02
   1 F= -.19971752E+04 E0= -.19971752E+04  d E =0.000000E+00
  in kB      26.97710    26.63976    26.96039    -0.06121    -0.38484     0.05918
  largest force 18.2 meV/Å
point 6
DAV:  11    -0.199717491354E+04   -0.22341E-05   -0.14507E-05 37695   0.107E-02
   1 F= -.19971749E+04 E0= -.19971749E+04  d E =0.000000E+00
  in kB      26.96511    26.82530    27.37577    -0.06436    -0.28846     0.06904
  largest force 19.4 meV/Å
point 7
DAV:  12    -0.199717639233E+04    0.14580E-05   -0.18416E-05 35295   0.177E-02
   1 F= -.19971764E+04 E0= -.19971764E+04  d E =0.000000E+00
  in kB      26.98767    26.14752    27.13622    -0.07702    -0.36068     0.34707
  largest force 31.5 meV/Å
point 8
DAV:  33    -0.199717638933E+04    0.52627E-06   -0.54615E-06 24705   0.768E-03
   1 F= -.19971764E+04 E0= -.19971764E+04  d E =0.000000E+00
  in kB      26.85432    26.00522    27.02774    -0.09015    -0.40267     0.33879
  largest force 31.3 meV/Å
point 9
DAV:  11    -0.199717385534E+04   -0.31250E-06   -0.51631E-06 25170   0.827E-03
   1 F= -.19971739E+04 E0= -.19971739E+04  d E =0.000000E+00
  in kB      27.25146    27.14555    26.50273    -0.00568    -0.21393    -0.09726
  largest force 35.9 meV/Å
point 10
DAV:  11    -0.199717459541E+04   -0.99480E-06   -0.13360E-05 35055   0.104E-02
   1 F= -.19971746E+04 E0= -.19971746E+04  d E =0.000000E+00
  in kB      27.22982    26.80525    27.00501    -0.05167    -0.30593     0.17831
  largest force 8.6 meV/Å
```

The last point's cell, positions and forces are:

```
  volume of cell :      980.30
      direct lattice vectors                 reciprocal lattice vectors
    -0.024797058  9.106493447 -0.051885948     0.000226383  0.109817082  0.000827278
    -2.408067398 -0.071989556 10.215220315     0.000197738  0.000558591  0.097943691
    10.543510564 -0.021575583 -0.021163231     0.094890765  0.000385855  0.022371631

 POSITION                                       TOTAL-FORCE (eV/Angst)
 -----------------------------------------------------------------------------------
      4.06153      0.96108      5.07511        -0.000130     -0.001317     -0.000530
      6.68398      5.50894      5.04485         0.002099     -0.001458      0.000129
      9.33329      0.95029      5.06453        -0.000130     -0.001317     -0.000530
      1.41223      5.51973      5.05543         0.002099     -0.001458      0.000129
     -1.09503      0.72196     10.19381         0.001472      0.002486      0.002128
      2.86089      3.00621     10.18000         0.001757      0.003176     -0.000672
      1.55356      0.71314     10.19787         0.001260      0.002634      0.001903
      1.43258      1.11568      5.17554         0.000905     -0.003431      0.004653
      1.52888      5.27006     10.16350         0.000243      0.002402     -0.001620
      5.48475      7.55418     10.14837        -0.002056      0.001916      0.001331
      4.17740      5.26098     10.16750        -0.000419      0.001189     -0.002740
      4.05509      5.66356      5.15001         0.002174     -0.005334     -0.002640
      4.17673      0.71117     10.18323         0.001472      0.002486      0.002128
     -2.41086      3.01700     10.19058         0.001757      0.003176     -0.000672
      6.82531      0.70235     10.18728         0.001260      0.002634      0.001903
      6.70434      1.10489      5.16496         0.000905     -0.003431      0.004653
      6.80063      5.25927     10.15292         0.000243      0.002402     -0.001620
      0.21300      7.56497     10.15895        -0.002056      0.001916      0.001331
     -1.09435      5.27177     10.17809        -0.000419      0.001189     -0.002740
     -1.21667      5.67434      5.16059         0.002174     -0.005334     -0.002640
      2.64873      0.04441      2.66485        -0.003927      0.004541      0.000318
      5.28728      1.57514      2.63743        -0.000108      0.000292      0.002220
      0.16482      9.04340      7.45580         0.000974     -0.003249      0.001039
      0.23360      2.96130      8.68196         0.001385      0.000181      0.001700
      2.74377      3.27389      4.23266        -0.002565     -0.007860     -0.002487
      2.63307      3.06243      1.44010        -0.001064      0.003184     -0.004479
      2.86684      1.48584      7.58049         0.002873     -0.000468      0.002631
      5.28769      3.32449      5.84843        -0.000871      0.002489     -0.000266
      5.27160      4.59359      2.63478        -0.004488      0.001013     -0.000145
      7.91153      6.12240      2.60790        -0.003724      0.002255     -0.002722
      2.81413      4.48391      7.47807         0.003218      0.002594     -0.004657
      2.85788      7.50908      8.64936        -0.000419      0.002032      0.004573
      5.36429      7.81948      4.20018        -0.000783     -0.004398     -0.001345
      5.25742      7.61020      1.40748        -0.000928      0.002785      0.000637
      5.49194      6.03408      7.55112        -0.000281     -0.001997     -0.002203
      7.90863      7.87436      5.81596         0.003401     -0.005656      0.003245
      7.92049      0.03362      2.65427        -0.003927      0.004541      0.000318
      0.01553      1.58593      2.64801        -0.000108      0.000292      0.002220
      5.43657      9.03261      7.44521         0.000974     -0.003249      0.001039
      5.50535      2.95051      8.67138         0.001385      0.000181      0.001700
      8.01553      3.26311      4.22208        -0.002565     -0.007860     -0.002487
      7.90482      3.05165      1.42952        -0.001064      0.003184     -0.004479
      8.13859      1.47505      7.56991         0.002873     -0.000468      0.002631
      0.01593      3.33527      5.85902        -0.000871      0.002489     -0.000266
     -0.00015      4.60437      2.64537        -0.004488      0.001013     -0.000145
      2.63978      6.13318      2.61848        -0.003724      0.002255     -0.002722
      8.08588      4.47312      7.46748         0.003218      0.002594     -0.004657
      8.12963      7.49829      8.63877        -0.000419      0.002032      0.004573
      0.09254      7.83026      4.21077        -0.000783     -0.004398     -0.001345
     -0.01433      7.62099      1.41807        -0.000928      0.002785      0.000637
      0.22019      6.04486      7.56170        -0.000281     -0.001997     -0.002203
      2.63688      7.88515      5.82654         0.003401     -0.005656      0.003245
 -----------------------------------------------------------------------------------
    total drift:                               -0.003667      0.019165     -0.016901
```

At a target of 5.00 GPa the points were:

```
point 1
DAV:  22    -0.199687579750E+04    0.14750E-05   -0.72450E-06 28845   0.846E-03
   1 F= -.19968758E+04 E0= -.19968758E+04  d E =0.000000E+00
  in kB      46.54465    45.33953    48.68386     0.08492    -0.05399     0.23556
  largest force 50.6 meV/Å
point 2
DAV:  11    -0.199688267918E+04    0.21949E-05   -0.21469E-05 38130   0.176E-02
   1 F= -.19968827E+04 E0= -.19968827E+04  d E =0.000000E+00
  in kB      47.11458    46.76817    46.05259     0.04757    -0.29781    -0.17307
  largest force 38.2 meV/Å
point 3
DAV:  30    -0.199688267503E+04    0.11676E-05   -0.98448E-06 30300   0.121E-02
   1 F= -.19968827E+04 E0= -.19968827E+04  d E =0.000000E+00
  in kB      46.90437    46.52551    45.83313     0.03685    -0.32759    -0.16760
  largest force 39.6 meV/Å
point 4
DAV:  30    -0.199688267503E+04    0.11818E-05   -0.98454E-06 30300   0.121E-02
   1 F= -.19968827E+04 E0= -.19968827E+04  d E =0.000000E+00
  in kB      46.90436    46.52551    45.83312     0.03685    -0.32759    -0.16760
  largest force 39.6 meV/Å
point 5
DAV:  13    -0.199687161082E+04   -0.63326E-06   -0.20696E-05 34455   0.137E-02
   1 F= -.19968716E+04 E0= -.19968716E+04  d E =0.000000E+00
  in kB      46.92779    46.01379    47.62476    -0.23376     0.13721     0.03643
  largest force 82.7 meV/Å
point 6
DAV:  12    -0.199687434500E+04    0.97745E-07   -0.93003E-06 30825   0.115E-02
   1 F= -.19968743E+04 E0= -.19968743E+04  d E =0.000000E+00
  in kB      47.21454    46.94117    47.04123    -0.11022    -0.47631     0.07412
  largest force 17.7 meV/Å
point 7
DAV:  11    -0.199687455811E+04   -0.21337E-05   -0.16365E-05 33270   0.141E-02
   1 F= -.19968746E+04 E0= -.19968746E+04  d E =0.000000E+00
  in kB      47.08787    46.77811    47.43594    -0.25651    -0.54428     0.10547
  largest force 13.6 meV/Å
point 8
DAV:  12    -0.199687419939E+04    0.11699E-05   -0.16230E-05 32925   0.164E-02
   1 F= -.19968742E+04 E0= -.19968742E+04  d E =0.000000E+00
  in kB      47.09595    46.41298    47.23612    -0.22380    -0.52222     0.26808
  largest force 20.8 meV/Å
point 9
DAV:  26    -0.199687423510E+04    0.36247E-06   -0.54214E-06 24720   0.663E-03
   1 F= -.19968742E+04 E0= -.19968742E+04  d E =0.000000E+00
  in kB      46.69194    45.97606    47.16188    -0.22755    -0.56734     0.27294
  largest force 23.4 meV/Å
point 10
DAV:  11    -0.199687150301E+04    0.57310E-06   -0.89331E-06 31995   0.148E-02
   1 F= -.19968715E+04 E0= -.19968715E+04  d E =0.000000E+00
  in kB      47.46290    47.13453    46.44307     0.08697    -0.16479    -0.19465
  largest force 21.9 meV/Å
point 11
DAV:   9    -0.199687323586E+04    0.47970E-06   -0.16811E-05 36540   0.150E-02
   1 F= -.19968732E+04 E0= -.19968732E+04  d E =0.000000E+00
  in kB      47.19309    47.14945    46.52902    -0.04366    -0.20592     0.04507
  largest force 14.3 meV/Å
point 12
DAV:  12    -0.199687349667E+04   -0.13624E-05   -0.97932E-06 23145   0.698E-03
   1 F= -.19968735E+04 E0= -.19968735E+04  d E =0.000000E+00
  in kB      46.88807    46.72007    46.69602    -0.07390    -0.12631     0.13343
  largest force 16.4 meV/Å
```

The last point's cell, positions and forces are:

```
  volume of cell :      968.29
      direct lattice vectors                 reciprocal lattice vectors
    -0.029809964  9.067268671 -0.073123849     0.000290127  0.110296543  0.001090467
    -2.405471580 -0.094265580 10.174598142     0.000263559  0.000794049  0.098353647
    10.503253906 -0.027351966 -0.027924772     0.095269775  0.000494894  0.022528200

 POSITION                                       TOTAL-FORCE (eV/Angst)
 -----------------------------------------------------------------------------------
      4.04073      0.93218      5.04599        -0.000669      0.002939      0.003360
      6.65216      5.45887      5.00136        -0.002325      0.004604      0.002079
      9.29236      0.91851      5.03203        -0.000669      0.002939      0.003360
      1.40054      5.47254      5.01532        -0.002325      0.004604      0.002079
     -1.09385      0.70076     10.15113        -0.000125      0.002222     -0.004111
      2.84561      2.97192     10.12830        -0.003727      0.000894      0.005133
      1.54345      0.69002     10.15378         0.000973      0.000037     -0.002520
      1.42212      1.09228      5.18270        -0.000257     -0.010049     -0.008420
      1.51673      5.22758     10.10658         0.001416      0.000114     -0.000462
      5.45598      7.49855     10.08499         0.001861      0.002879      0.003274
      4.15394      5.21692     10.10901         0.001666     -0.000744      0.001896
      4.03327      5.61862      5.13256         0.000561     -0.005850     -0.009281
      4.15777      0.68708     10.13717        -0.000125      0.002222     -0.004111
     -2.40602      2.98559     10.14226        -0.003727      0.000894      0.005133
      6.79508      0.67634     10.13982         0.000973      0.000037     -0.002520
      6.67374      1.07861      5.16874        -0.000257     -0.010049     -0.008420
      6.76836      5.21390     10.09261         0.001416      0.000114     -0.000462
      0.20436      7.51223     10.09895         0.001861      0.002879      0.003274
     -1.09769      5.23060     10.12297         0.001666     -0.000744      0.001896
     -1.21836      5.63229      5.14653         0.000561     -0.005850     -0.009281
      2.63396      0.05125      2.65590        -0.001701      0.001566     -0.003678
      5.26845      1.57171      2.62947        -0.005575     -0.000246     -0.006306
      0.15331      8.97849      7.39773         0.004212      0.003886      0.000181
      0.23110      2.92687      8.62946        -0.001766      0.002086      0.006262
      2.71072      3.22271      4.19216         0.003449      0.003110     -0.002039
      2.62416      3.05793      1.42300         0.000368     -0.004903      0.002766
      2.86042      1.45721      7.55037        -0.007411      0.002807     -0.000637
      5.25019      3.29270      5.80370         0.012443     -0.009638      0.004743
      5.24583      4.57625      2.61092        -0.003154      0.006793     -0.003806
      7.87863      6.09967      2.58402        -0.004646     -0.003172      0.002255
      2.79266      4.43939      7.42556         0.001962     -0.003217      0.005038
      2.84102      7.45376      8.58701        -0.000750      0.001747      0.005675
      5.32495      7.75198      4.14959         0.001595     -0.002949     -0.002349
      5.23443      7.58460      1.38078        -0.000827     -0.000920     -0.005490
      5.46895      5.98362      7.50460        -0.003970      0.002737      0.005012
      7.86393      7.81714      5.76102         0.006396      0.003269      0.001427
      7.88559      0.03757      2.64194        -0.001701      0.001566     -0.003678
      0.01683      1.58539      2.64344        -0.005575     -0.000246     -0.006306
      5.40494      8.96481      7.38377         0.004212      0.003886      0.000181
      5.48273      2.91319      8.61550        -0.001766      0.002086      0.006262
      7.96234      3.20903      4.17820         0.003449      0.003110     -0.002039
      7.87578      3.04425      1.40904         0.000368     -0.004903      0.002766
      8.11204      1.44354      7.53640        -0.007411      0.002807     -0.000637
     -0.00143      3.30638      5.81766         0.012443     -0.009638      0.004743
     -0.00580      4.58993      2.62488        -0.003154      0.006793     -0.003806
      2.62700      6.11334      2.59798        -0.004646     -0.003172      0.002255
      8.04429      4.42571      7.41160         0.001962     -0.003217      0.005038
      8.09265      7.44008      8.57304        -0.000750      0.001747      0.005675
      0.07332      7.76566      4.16356         0.001595     -0.002949     -0.002349
     -0.01720      7.59828      1.39474        -0.000827     -0.000920     -0.005490
      0.21732      5.99730      7.51856        -0.003970      0.002737      0.005012
      2.61230      7.83082      5.77498         0.006396      0.003269      0.001427
 -----------------------------------------------------------------------------------
    total drift:                               -0.017694      0.005757      0.001132
```

Together, the points are:

| pressure (GPa) | volume (Å³/atom) | energy (meV/atom) | a, b, c (Å) | space group | Ga–Hf (Å) | Ga–Mo (Å) | Hf–Hf (Å) | Hf–Mo (Å) | Mo–Mo (Å) |
| --- | --- | --- | --- | --- | --- | --- | --- | --- | --- |
| 0.000 | 19.233 | 0.00 | 5.2960, 5.2996, 10.5567 | P1 | 2.8417 | 2.6573 | 3.1914 | 3.0081 | 2.6504 |
| 1.003 | 19.104 | 0.42 | 5.2838, 5.2901, 10.5307 | P1 | 2.8340 | 2.6519 | 3.1851 | 3.0020 | 2.6449 |
| 3.014 | 18.852 | 3.50 | 5.2504, 5.2721, 10.4955 | P1 | 2.8202 | 2.6419 | 3.1727 | 2.9914 | 2.6324 |
| 4.994 | 18.621 | 9.29 | 5.2260, 5.2526, 10.4555 | P1 | 2.8072 | 2.6334 | 3.1614 | 2.9809 | 2.6217 |

By 4.99 GPa the crystal's lengths have changed by -1.07% on average, and its mean bond lengths by -1.22% for Ga–Hf, -0.90% for Ga–Mo, -0.94% for Hf–Hf, -0.90% for Hf–Mo and -1.08% for Mo–Mo. The columns of bonds follow the same pairs of atoms at every pressure, those that at rest are within 1.2 times an atom's nearest distance and under 1 Å longer than the sum of the covalent radii.

The Birch–Murnaghan equation of third order is P = (3K/2)(x⁷ − x⁵)[1 + (3/4)(K′ − 4)(x² − 1)], with x = (V₀/V)^(1/3). With V₀ held at 19.233 Å³/atom, a fit to 4 points gives K = 146.0 ± 1.7 GPa and K′ = 3.48 ± 0.78, where the error bars are the standard errors of the fit. It returns the pressures 0.000 0.990 3.022 4.991 GPa, and misses none by more than 0.013. A single crystal under pressure has the same stress everywhere, so K should equal Reuss's bound from the elastic tensor, which is 149.0 GPa.

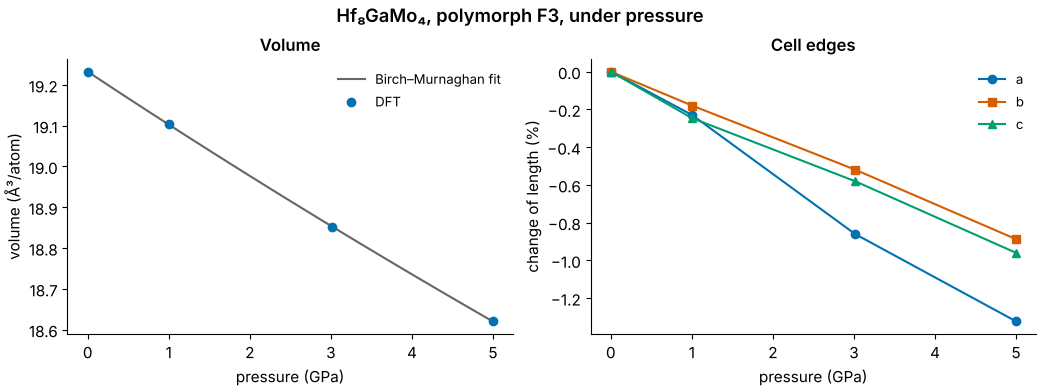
The volume of polymorph F3 against pressure (left), and the change in its cell's edges (right). That is the conventional P1 cell of these runs, whose a, b and c at rest are 5.30, 5.30 and 10.56 Å. At 4.99 GPa the volume is 3.2% smaller than at rest.

### As a strained film

The (1 1 0) planes are the calculated supercell's most widely spaced, with the normal (0.97, 0.00, 0.23), and are the one orientation tried for a film. That plane is stretched or squeezed equally in all directions, as a substrate would hold it, with a positive misfit for a stretch, while the atoms, the thickness and the tilt of the cell's third axis relax. The cell is bulk crystal, with no surface or interface.

At a misfit of -2.0% the points were:

```
point 1
DAV:  27    -0.199673736425E+04    0.11021E-05   -0.12850E-05 32340   0.713E-03
   1 F= -.19967374E+04 E0= -.19967374E+04  d E =0.000000E+00
  in kB      -3.42454    46.51383    39.62508    -0.35191    -0.49514   -10.90136
  largest force 102.4 meV/Å
point 2
DAV:  13    -0.199674992934E+04    0.22953E-05   -0.15464E-05 29940   0.123E-02
   1 F= -.19967499E+04 E0= -.19967499E+04  d E =0.000000E+00
  in kB       0.76018    49.58173    41.94482    -0.25137    -0.00126   -10.21193
  largest force 47.4 meV/Å
point 3
DAV:  12    -0.199675339329E+04   -0.54350E-06   -0.24569E-05 35340   0.176E-02
   1 F= -.19967534E+04 E0= -.19967534E+04  d E =0.000000E+00
  in kB      -0.30187    49.00227    40.81262    -0.01959    -0.18679   -10.22644
  largest force 21.1 meV/Å
point 4
DAV:  11    -0.199675210749E+04    0.11056E-05   -0.21099E-05 31665   0.126E-02
   1 F= -.19967521E+04 E0= -.19967521E+04  d E =0.000000E+00
  in kB      -0.80531    48.59256    40.45119    -0.03551    -0.11876   -10.31619
  largest force 27.7 meV/Å
point 5
DAV:  11    -0.199675364673E+04    0.36221E-06   -0.14419E-05 31395   0.111E-02
   1 F= -.19967536E+04 E0= -.19967536E+04  d E =0.000000E+00
  in kB      -0.61354    48.75269    40.68563    -0.07136    -0.08694   -10.32520
  largest force 9.6 meV/Å
```

The last point's cell, positions and forces are:

```
  volume of cell :      979.80
      direct lattice vectors                 reciprocal lattice vectors
    -0.006865146  8.987398578 -0.001195753     0.000005211  0.111266936  0.000219789
    -2.339702922 -0.019796942 10.077581077    -0.000997308  0.000012410  0.098998642
    10.792735816 -0.000720224  0.108725612     0.092438715  0.000073466  0.021461558

 POSITION                                       TOTAL-FORCE (eV/Angst)
 -----------------------------------------------------------------------------------
      4.22287      0.98982      5.08595        -0.001250      0.001087      0.002979
      6.91783      5.48334      5.11187        -0.001708      0.001048      0.000317
      9.61924      0.98946      5.14031        -0.001250      0.001087      0.002979
      1.52146      5.48370      5.05751        -0.001708      0.001048      0.000317
     -1.00216      0.75631     10.08096         0.002976     -0.003246     -0.002047
      3.05073      3.02418     10.12592        -0.002154     -0.000870      0.002124
      1.70945      0.75557     10.11799         0.000026     -0.001078      0.000668
      1.52638      1.13596      5.07294        -0.004303      0.000785     -0.007374
      1.69226      5.24977     10.10675         0.004909     -0.003271      0.002644
      5.74538      7.51774     10.15274        -0.000220     -0.000713     -0.000222
      4.40387      5.24919     10.14377         0.001829     -0.001176      0.005341
      4.22121      5.62926      5.09584        -0.007791      0.002304      0.004568
      4.39421      0.75595     10.13532         0.002976     -0.003246     -0.002047
      8.44710      3.02382     10.18028        -0.002154     -0.000870      0.002124
      7.10582      0.75521     10.17235         0.000026     -0.001078      0.000668
      6.92275      1.13560      5.12730        -0.004303      0.000785     -0.007374
      7.08862      5.24941     10.16111         0.004909     -0.003271      0.002644
      0.34901      7.51810     10.09838        -0.000220     -0.000713     -0.000222
     -0.99250      5.24955     10.08941         0.001829     -0.001176      0.005341
      9.61758      5.62890      5.15021        -0.007791      0.002304      0.004568
      2.77282      0.04459      2.68035        -0.002675     -0.003579     -0.000588
      5.45459      1.54729      2.65605         0.001376      0.003718     -0.001734
      0.27276      0.02418      7.43815         0.000094      0.000474     -0.004017
      0.31870      2.98238      8.62532        -0.002571     -0.000498     -0.005393
      2.92942      3.29946      4.29430         0.002515      0.004576      0.004077
      2.72746      3.00239      1.48936         0.003378     -0.000939      0.002715
      2.99393      1.53077      7.52721         0.000684      0.001859     -0.003315
      5.50012      3.30681      5.87252         0.000900     -0.002827      0.001439
      5.46714      4.53781      2.70587        -0.002624     -0.001587      0.003311
      8.14857      6.04083      2.68155         0.003972      0.003372      0.001788
      2.96693      4.51793      7.46380         0.000407     -0.001578      0.000405
      3.01310      7.47614      8.65283        -0.001487     -0.001809     -0.009301
      5.62593      7.79443      4.32171        -0.001064     -0.000760      0.002201
      5.42192      7.49572      1.51687         0.004023     -0.000002     -0.000946
      5.68771      6.02434      7.55264         0.004185      0.002283      0.000980
      8.19660      7.79901      5.89982        -0.003427      0.002428     -0.000621
      8.16918      0.04423      2.73471        -0.002675     -0.003579     -0.000588
      0.05823      1.54765      2.60169         0.001376      0.003718     -0.001734
      5.66913      0.02382      7.49251         0.000094      0.000474     -0.004017
      5.71507      2.98202      8.67968        -0.002571     -0.000498     -0.005393
      8.32579      3.29910      4.34866         0.002515      0.004576      0.004077
      8.12383      3.00203      1.54373         0.003378     -0.000939      0.002715
      8.39029      1.53041      7.58157         0.000684      0.001859     -0.003315
      0.10375      3.30717      5.81815         0.000900     -0.002827      0.001439
      0.07077      4.53817      2.65151        -0.002624     -0.001587      0.003311
      2.75220      6.04119      2.62719         0.003972      0.003372      0.001788
      8.36330      4.51757      7.51816         0.000407     -0.001578      0.000405
      8.40947      7.47578      8.70719        -0.001487     -0.001809     -0.009301
      0.22957      7.79479      4.26735        -0.001064     -0.000760      0.002201
      0.02555      7.49608      1.46251         0.004023     -0.000002     -0.000946
      0.29134      6.02470      7.49828         0.004185      0.002283      0.000980
      2.80023      7.79937      5.84545        -0.003427      0.002428     -0.000621
 -----------------------------------------------------------------------------------
    total drift:                                0.011568      0.020383     -0.031266
```

At a misfit of +2.0% the points were:

```
point 1
DAV:  22    -0.199674989316E+04   -0.17607E-05   -0.14937E-05 36195   0.102E-02
   1 F= -.19967499E+04 E0= -.19967499E+04  d E =0.000000E+00
  in kB      -0.22013   -47.69824   -41.56474     0.09001    -0.61408    10.58704
  largest force 129.6 meV/Å
point 2
DAV:  17    -0.199670376933E+04    0.19203E-05   -0.19493E-05 23580   0.678E-03
   1 F= -.19967038E+04 E0= -.19967038E+04  d E =0.000000E+00
  in kB      -6.15913   -50.11881   -46.43365     0.58713    -0.67850    10.92972
  largest force 173.6 meV/Å
point 3
DAV:  15    -0.199677034257E+04    0.79907E-06   -0.69212E-06 31845   0.898E-03
   1 F= -.19967703E+04 E0= -.19967703E+04  d E =0.000000E+00
  in kB      -4.13053   -49.86119   -44.08599     0.17414    -0.66386    10.03099
  largest force 43.4 meV/Å
point 4
DAV:  14    -0.199677812917E+04   -0.48375E-06   -0.87620E-06 25560   0.790E-03
   1 F= -.19967781E+04 E0= -.19967781E+04  d E =0.000000E+00
  in kB      -5.86955   -50.11831   -45.39874     0.30269    -0.97846    10.05407
  largest force 27.2 meV/Å
point 5
DAV:  11    -0.199677846213E+04   -0.78374E-06   -0.19163E-05 33915   0.106E-02
   1 F= -.19967785E+04 E0= -.19967785E+04  d E =0.000000E+00
  in kB      -5.08075   -49.92239   -44.84506     0.14350    -0.89482     9.81378
  largest force 7.4 meV/Å
```

The last point's cell, positions and forces are:

```
  volume of cell :     1021.93
      direct lattice vectors                 reciprocal lattice vectors
    -0.010826090  9.354228970 -0.002112475     0.000058883  0.106903638  0.000224684
    -2.491161655 -0.020645167 10.475723035     0.001158972  0.000022961  0.095734457
    10.458813979 -0.005494636 -0.126614257     0.095889250  0.000116127  0.022803010

 POSITION                                       TOTAL-FORCE (eV/Angst)
 -----------------------------------------------------------------------------------
      3.98099      1.03650      5.16760         0.001197     -0.000631      0.001363
      6.59027      5.71218      5.13430         0.001126     -0.000680      0.001655
      9.21039      1.03375      5.10430         0.001197     -0.000631      0.001363
      1.36086      5.71493      5.19761         0.001126     -0.000680      0.001655
     -1.19420      0.79443     10.45067        -0.000477     -0.002903      0.000166
      2.73466      3.14651     10.40392        -0.002061     -0.003402     -0.000758
      1.43779      0.79206     10.42050         0.002091     -0.001423      0.000138
      1.37088      1.17719      5.23887         0.000159      0.004374      0.000037
      1.41507      5.47015     10.41727        -0.001529     -0.002644      0.001306
      5.34394      7.82221     10.37158         0.000714     -0.002658      0.000078
      4.04701      5.46780     10.38695         0.001920     -0.000845      0.001720
      3.98004      5.85302      5.20310         0.000642      0.005183      0.004050
      4.03521      0.79169     10.38736        -0.000477     -0.002903      0.000166
      7.96407      3.14376     10.34062        -0.002061     -0.003402     -0.000758
      6.66720      0.78931     10.35719         0.002091     -0.001423      0.000138
      6.60029      1.17445      5.17556         0.000159      0.004374      0.000037
      6.64447      5.46740     10.35396        -0.001529     -0.002644      0.001306
      0.11453      7.82496     10.43488         0.000714     -0.002658      0.000078
     -1.18240      5.47055     10.45026         0.001920     -0.000845      0.001720
     -1.24937      5.85577      5.26640         0.000642      0.005183      0.004050
      2.58120      0.02206      2.68821        -0.001137      0.000370     -0.003510
      5.19327      1.61834      2.63416         0.002894      0.000633      0.000426
      0.13149      9.33620      7.70544         0.000572      0.002441     -0.000375
      0.16086      3.10732      8.92368         0.000796      0.000435     -0.000654
      2.68964      3.42897      4.32676        -0.000971     -0.000162     -0.004335
      2.57379      3.14326      1.45949         0.000138     -0.002179      0.000499
      2.77656      1.58614      7.72639        -0.001371     -0.003597     -0.000981
      5.22455      3.45650      5.98305        -0.000260      0.005045      0.003509
      5.18946      4.69823      2.65448        -0.002721      0.003913     -0.003676
      7.80178      6.29341      2.60053         0.004600     -0.000394      0.002386
      2.75109      4.65738      7.67398        -0.001518     -0.000614      0.000071
      2.77006      7.78347      8.89162        -0.000607     -0.000010     -0.000617
      5.30068      8.10659      4.29451        -0.002362     -0.002722     -0.005164
      5.18297      7.81845      1.42724        -0.000897     -0.001707     -0.000211
      5.38507      6.26222      7.69264         0.000929     -0.002681      0.000779
      7.83574      8.13060      5.95070        -0.001865      0.006857      0.002100
      7.81061      0.01931      2.62490        -0.001137      0.000370     -0.003510
     -0.03614      1.62109      2.69747         0.002894      0.000633      0.000426
      5.36090      9.33345      7.64213         0.000572      0.002441     -0.000375
      5.39026      3.10457      8.86037         0.000796      0.000435     -0.000654
      7.91904      3.42623      4.26346        -0.000971     -0.000162     -0.004335
      7.80319      3.14052      1.39618         0.000138     -0.002179      0.000499
      8.00597      1.58340      7.66308        -0.001371     -0.003597     -0.000981
     -0.00486      3.45925      6.04636        -0.000260      0.005045      0.003509
     -0.03995      4.70097      2.71779        -0.002721      0.003913     -0.003676
      2.57237      6.29616      2.66384         0.004600     -0.000394      0.002386
      7.98049      4.65463      7.61067        -0.001518     -0.000614      0.000071
      7.99946      7.78072      8.82832        -0.000607     -0.000010     -0.000617
      0.07128      8.10934      4.35781        -0.002362     -0.002722     -0.005164
     -0.04643      7.82120      1.49054        -0.000897     -0.001707     -0.000211
      0.15566      6.26496      7.75594         0.000929     -0.002681      0.000779
      2.60634      8.13335      6.01400        -0.001865      0.006857      0.002100
 -----------------------------------------------------------------------------------
    total drift:                               -0.001822      0.004553      0.040607
```

The stress that the unstrained cell keeps does work on any strain, which would favour one sign. So the strain energy is the energy less V₀ σ₀:ε, where ε is the whole strain of the relaxed cell. Together, the points are:

| misfit (%) | energy (meV/atom) | strain energy (meV/atom) | from the elastic tensor (meV/atom) | mean tension in the plane (GPa) | strain along the normal (%) | space group |
| --- | --- | --- | --- | --- | --- | --- |
| -2.0 | 11.60 | 11.62 | 11.41 | -4.915 | 2.01 | P1 |
| 0.0 | 0.00 | 0.00 | 0.00 | 0.000 | 0.00 | P1 |
| 2.0 | 11.12 | 11.11 | 11.41 | 4.545 | -1.78 | P1 |

The elastic tensor gives this plane a biaxial modulus M of 237.7 GPa, an energy of M e² per volume, and a strain along the normal of -0.94 e. The strain energies depart from that as the response stops being linear.

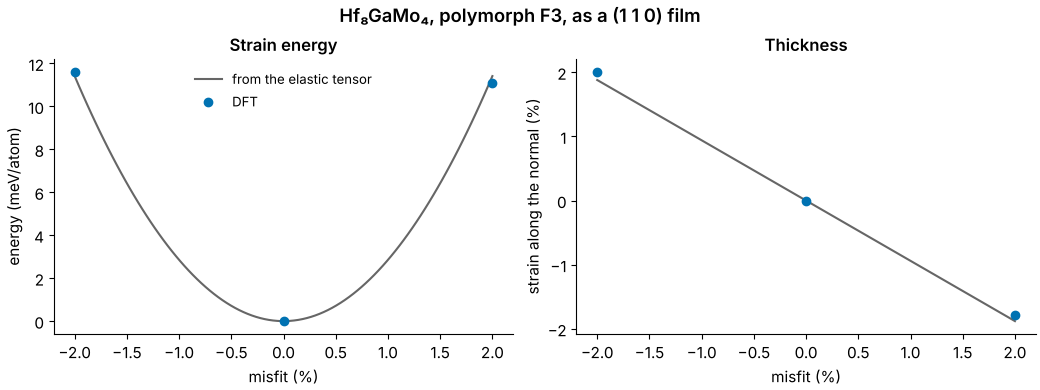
The strain energy of polymorph F3 when its (1 1 0) plane is stretched or squeezed equally in all directions (left), and its strain along the normal (right). The grey lines are what the elastic tensor predicts.

### How far to trust it

The error bars are those of the fits, and leave out the functional's error and the effect of temperature. These runs follow this polymorph alone, in its own cell and symmetry, so they would miss most transitions.
